# Raman spectra of a single crystal: TiBe2Se3O10, polymorph S1

The nominal charges in TiBe2Se3O10 are Ti +4, Be +2, Se +4 and O -2.

The modes are from r²SCAN+rVV10, and the response to a field from r²SCAN, in our DFT code.

A single crystal shows a mode's Raman tensor entry by entry. With the laser polarised along i and the analyser along j, a line's area goes as the square of the entry ij, summed over a degenerate mode's partners, times (ν₀ − ν)⁴ (n + 1)/ν, as in a powder. The tensors are those calculated for the Raman spectrum, in the Cartesian axes of the relaxed cell, and are printed in its log.

The largest area is that of the mode at 842 cm⁻¹ (A) in the geometry yy, where the squared entry is 23.1426 Å⁴/amu. With that as 100, at 532 nm and 300 K, the areas are:

| cm⁻¹ | Symmetry | xx | yy | zz | yz | xz | xy |
| --- | --- | --- | --- | --- | --- | --- | --- |
| 86.4 | A | 0.6 | 1.4 | 4.5 | 0.5 | 1.0 | 2.2 |
| 111.8 | A | 0.5 | 0.3 | 3.4 | 11.4 | 1.6 | 0.8 |
| 133.8 | A | 0.8 | 6.7 | 0.5 | 1.7 | 3.9 | 1.0 |
| 139.1 | A | 1.1 | 1.3 | 14.7 | 5.7 | 0.1 | 1.7 |
| 151.6 | A | 2.7 | 0.0 | 13.5 | 1.1 | 0.6 | 0.2 |
| 154.1 | A | 1.1 | 0.7 | 2.8 | 0.2 | 0.2 | 1.5 |
| 178.7 | A | 0.7 | 9.8 | 10.8 | 9.4 | 0.5 | 0.0 |
| 204.7 | A | 1.3 | 1.7 | 7.2 | 0.0 | 0.2 | 19.5 |
| 213.6 | A | 2.0 | 5.0 | 1.5 | 1.2 | 0.0 | 0.1 |
| 230.9 | A | 7.4 | 4.9 | 1.0 | 0.0 | 0.3 | 1.6 |
| 250.5 | A | 2.0 | 3.7 | 0.4 | 0.1 | 0.0 | 1.9 |
| 256.5 | A | 2.4 | 6.2 | 0.8 | 1.7 | 0.7 | 0.2 |
| 266.5 | A | 1.0 | 0.4 | 0.3 | 3.0 | 0.3 | 0.5 |
| 267.5 | A | 4.0 | 27.1 | 0.4 | 1.0 | 4.4 | 0.4 |
| 294.2 | A | 2.6 | 13.7 | 0.0 | 0.1 | 0.4 | 5.9 |
| 315.3 | A | 0.4 | 0.1 | 1.4 | 2.1 | 0.0 | 0.8 |
| 327.5 | A | 0.3 | 0.8 | 0.0 | 0.6 | 0.1 | 6.0 |
| 341.9 | A | 1.5 | 0.6 | 3.2 | 0.0 | 2.0 | 0.0 |
| 355.7 | A | 0.3 | 11.1 | 0.2 | 0.1 | 0.0 | 0.0 |
| 373.6 | A | 0.1 | 2.5 | 1.0 | 0.1 | 0.0 | 0.0 |
| 395.7 | A | 1.8 | 7.4 | 0.1 | 0.0 | 1.4 | 0.8 |
| 423.3 | A | 0.7 | 0.0 | 14.6 | 0.8 | 1.8 | 0.1 |
| 432.8 | A | 2.5 | 5.0 | 3.3 | 0.4 | 1.6 | 0.9 |
| 451.0 | A | 0.0 | 10.3 | 3.0 | 0.4 | 0.3 | 0.5 |
| 459.6 | A | 17.3 | 11.3 | 11.6 | 2.5 | 2.3 | 0.0 |
| 471.8 | A | 3.6 | 14.6 | 0.4 | 0.0 | 0.4 | 0.2 |
| 486.8 | A | 1.1 | 3.0 | 2.2 | 0.1 | 0.7 | 2.2 |
| 529.8 | A | 0.9 | 11.8 | 0.7 | 0.1 | 12.1 | 4.4 |
| 539.8 | A | 1.4 | 1.3 | 0.9 | 2.4 | 0.0 | 4.9 |
| 592.2 | A | 1.7 | 0.9 | 14.6 | 0.1 | 0.1 | 0.2 |
| 605.0 | A | 1.8 | 0.0 | 0.0 | 0.0 | 1.5 | 0.2 |
| 651.4 | A | 4.1 | 6.8 | 2.6 | 0.0 | 22.4 | 2.8 |
| 665.8 | A | 0.1 | 6.1 | 0.0 | 0.1 | 4.6 | 0.5 |
| 693.6 | A | 1.3 | 1.4 | 2.1 | 0.1 | 0.4 | 6.7 |
| 698.1 | A | 0.1 | 4.7 | 2.5 | 3.3 | 0.9 | 0.0 |
| 732.5 | A | 2.5 | 6.3 | 3.2 | 5.4 | 1.4 | 7.4 |
| 740.1 | A | 3.9 | 1.5 | 2.4 | 0.2 | 0.1 | 0.0 |
| 763.5 | A | 3.6 | 4.7 | 8.7 | 0.5 | 0.1 | 1.7 |
| 779.7 | A | 0.0 | 4.2 | 0.2 | 0.0 | 0.1 | 0.1 |
| 795.0 | A | 1.4 | 12.5 | 5.9 | 7.7 | 1.9 | 7.3 |
| 812.5 | A | 0.3 | 6.8 | 0.0 | 3.3 | 0.7 | 3.1 |
| 842.4 | A | 84.6 | 100.0 | 51.0 | 6.5 | 0.0 | 0.2 |
| 898.2 | A | 12.8 | 7.3 | 0.6 | 0.7 | 1.6 | 0.2 |
| 926.4 | A | 0.0 | 2.3 | 7.1 | 0.7 | 0.3 | 1.0 |
| 947.0 | A | 20.8 | 20.0 | 17.7 | 0.4 | 2.0 | 0.0 |

The polar modes' values are for transverse waves, and a geometry that makes a longitudinal or an oblique wave would shift them.

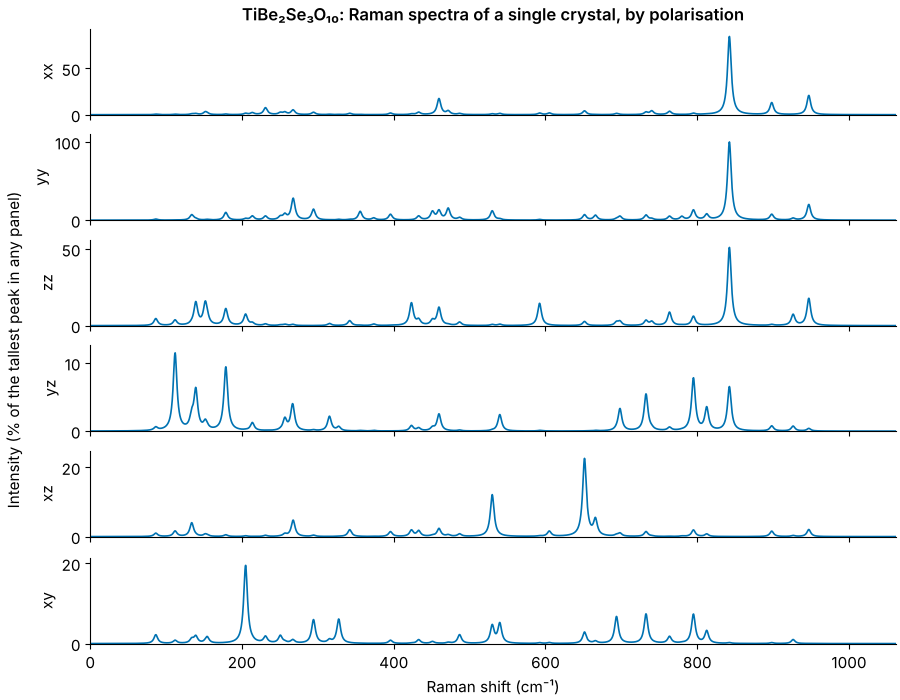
The Raman spectra of a single crystal of polymorph S1 of TiBe2Se3O10 at 532 nm and 300 K, with resonance left out. Each panel's two letters are the Cartesian axes along which the incoming and the scattered light are polarised, and each has its own scale. Lines are drawn 6 cm⁻¹ wide.
